# Local structure and the atoms' vibrations: Mg5Zn4O2F14, polymorph F1

The nominal charges in Mg5Zn4O2F14 are Mg +2, Zn +2, O -2 and F -1.

The phonons here are calculated in the learned interatomic potential that was used for the structure search.

Total scattering and X-ray absorption fine structure see distances between atoms, blurred by vibration. Neighbours tend to move together, so the blur is less than their separate motions would give. For two atoms joined by the unit vector d, the mean square relative displacement is σ² = d·U₁·d + d·U₂·d − 2⟨(d·u₁)(d·u₂)⟩, where U is an atom's own mean square displacement and the last term is summed over all the phonons with their phases.

Polymorph F1's values are those of ordering F1-1 (Cm, 25 atoms) alone. It stands for 99% of the weight at 300 K, which is its own and that of any other orderings that weren't calculated and are assigned to it. It is periodic, so disorder among the sites isn't included.

## Polymorph F1

The phonons are the learned potential's, from a supercell of 2925 atoms and a mesh of 18×12×2 wave vectors. Distances are those of its static structure, with no thermal expansion.

### Near contacts

Each row is a set of contacts that symmetry makes equal, in the first shell of its two elements. Two elements are listed if their shortest distance is within 1.25 times the larger of their nearest-neighbour distances. A shell ends at the widest gap in their distances that begins within 1.35 times the shortest. σ² is in Å². The last column is the share of the two atoms' separate motion at 300 K that their moving together removes.

| Pair | Length (Å) | In the primitive cell | σ² at 20 K | σ² at 100 K | σ² at 200 K | σ² at 300 K | σ² at 450 K | σ² at 600 K | Correlation |
| --- | --- | --- | --- | --- | --- | --- | --- | --- | --- |
| Zn–O | 1.920 | 2 | 0.0025 | 0.0025 | 0.0028 | 0.0032 | 0.0040 | 0.0050 | 75% |
| Zn–O | 1.923 | 2 | 0.0025 | 0.0026 | 0.0028 | 0.0032 | 0.0041 | 0.0050 | 76% |
| Zn–O | 1.957 | 1 | 0.0028 | 0.0029 | 0.0032 | 0.0038 | 0.0050 | 0.0063 | 75% |
| Zn–O | 1.962 | 1 | 0.0029 | 0.0029 | 0.0033 | 0.0040 | 0.0052 | 0.0065 | 75% |
| Zn–O | 1.987 | 1 | 0.0029 | 0.0030 | 0.0034 | 0.0041 | 0.0054 | 0.0069 | 68% |
| Zn–O | 2.005 | 1 | 0.0030 | 0.0031 | 0.0036 | 0.0044 | 0.0058 | 0.0074 | 66% |
| Mg–F | 1.958 | 1 | 0.0036 | 0.0036 | 0.0041 | 0.0049 | 0.0064 | 0.0080 | 63% |
| Mg–F | 1.972 | 1 | 0.0036 | 0.0037 | 0.0042 | 0.0050 | 0.0065 | 0.0082 | 60% |
| Mg–F | 1.973 | 1 | 0.0036 | 0.0037 | 0.0042 | 0.0050 | 0.0066 | 0.0083 | 58% |
| Mg–F | 1.975 | 1 | 0.0036 | 0.0037 | 0.0042 | 0.0050 | 0.0065 | 0.0082 | 57% |
| Mg–F | 1.976 | 1 | 0.0036 | 0.0037 | 0.0042 | 0.0050 | 0.0066 | 0.0083 | 58% |
| Mg–F | 1.976 | 1 | 0.0036 | 0.0037 | 0.0042 | 0.0050 | 0.0065 | 0.0083 | 58% |
| Mg–F | 1.976 | 1 | 0.0036 | 0.0037 | 0.0042 | 0.0050 | 0.0065 | 0.0083 | 57% |
| Mg–F | 1.980 | 1 | 0.0037 | 0.0038 | 0.0042 | 0.0051 | 0.0067 | 0.0084 | 57% |
| Mg–F | 1.990 | 2 | 0.0040 | 0.0041 | 0.0048 | 0.0058 | 0.0078 | 0.0099 | 60% |
| Mg–F | 1.993 | 2 | 0.0040 | 0.0041 | 0.0047 | 0.0057 | 0.0076 | 0.0096 | 56% |
| Mg–F | 1.996 | 1 | 0.0039 | 0.0040 | 0.0046 | 0.0056 | 0.0074 | 0.0094 | 55% |
| Mg–F | 1.999 | 2 | 0.0040 | 0.0041 | 0.0047 | 0.0057 | 0.0076 | 0.0097 | 56% |
| Mg–F | 2.001 | 2 | 0.0040 | 0.0041 | 0.0047 | 0.0057 | 0.0077 | 0.0097 | 54% |
| Mg–F | 2.003 | 2 | 0.0040 | 0.0041 | 0.0047 | 0.0058 | 0.0077 | 0.0098 | 54% |
| Mg–F | 2.004 | 2 | 0.0040 | 0.0041 | 0.0047 | 0.0058 | 0.0078 | 0.0099 | 53% |
| Mg–F | 2.006 | 2 | 0.0041 | 0.0041 | 0.0048 | 0.0059 | 0.0078 | 0.0100 | 53% |
| Mg–F | 2.007 | 2 | 0.0041 | 0.0042 | 0.0048 | 0.0059 | 0.0079 | 0.0101 | 54% |
| Mg–F | 2.008 | 2 | 0.0041 | 0.0042 | 0.0049 | 0.0060 | 0.0080 | 0.0102 | 54% |
| Mg–F | 2.011 | 2 | 0.0041 | 0.0043 | 0.0050 | 0.0062 | 0.0083 | 0.0106 | 56% |
| Mg–F | 2.015 | 1 | 0.0044 | 0.0045 | 0.0053 | 0.0067 | 0.0090 | 0.0115 | 55% |
| Zn–F | 1.964 | 1 | 0.0029 | 0.0030 | 0.0035 | 0.0043 | 0.0058 | 0.0073 | 74% |
| Zn–F | 1.968 | 1 | 0.0029 | 0.0030 | 0.0035 | 0.0044 | 0.0058 | 0.0075 | 70% |
| Zn–F | 2.021 | 1 | 0.0032 | 0.0034 | 0.0041 | 0.0053 | 0.0072 | 0.0093 | 57% |
| Zn–F | 2.035 | 1 | 0.0035 | 0.0037 | 0.0047 | 0.0061 | 0.0084 | 0.0108 | 59% |
| Zn–F | 2.037 | 2 | 0.0036 | 0.0038 | 0.0047 | 0.0060 | 0.0083 | 0.0108 | 64% |
| Zn–F | 2.040 | 2 | 0.0035 | 0.0037 | 0.0046 | 0.0059 | 0.0081 | 0.0104 | 58% |
| Zn–F | 2.066 | 2 | 0.0037 | 0.0039 | 0.0050 | 0.0066 | 0.0091 | 0.0118 | 57% |
| Zn–F | 2.069 | 2 | 0.0038 | 0.0041 | 0.0054 | 0.0070 | 0.0098 | 0.0128 | 61% |

Where a shell is narrow, a measurement sees its thermal σ² and the static variance of its lengths added together. By kind, and split at any gap of over 0.2 Å, these are:

| Pair | Contacts in the primitive cell | Mean length (Å) | Static variance (Å²) | Thermal σ² at 20 K (Å²) | At 300 K | Range of lengths (Å) | Range of σ² at 300 K |
| --- | --- | --- | --- | --- | --- | --- | --- |
| Zn–O | 8 | 1.950 | 0.0010 | 0.0027 | 0.0036 | 1.920 to 2.005 | 0.0032 to 0.0044 |
| Mg–F | 30 | 1.995 | 0.0002 | 0.0039 | 0.0056 | 1.958 to 2.015 | 0.0049 to 0.0067 |
| Zn–F | 12 | 2.034 | 0.0012 | 0.0035 | 0.0059 | 1.964 to 2.069 | 0.0043 to 0.0070 |

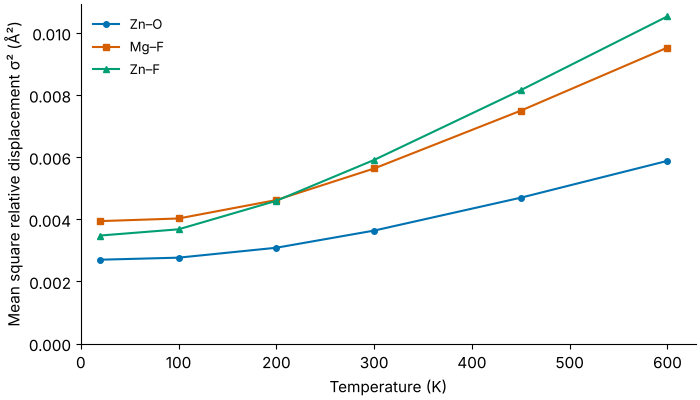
The mean σ² of each kind of near contact in F1. A stiff bond has a small value that rises slowly.

### Pair distribution

Every pair within 13.5 Å adds a Gaussian of variance σ² at its distance. With ρᵢⱼ(r) the pairs of two elements per Å and per atom, each counted from both of its atoms, ρ the atoms per Å³ and w an element's weight, G(r) = Σ wᵢ·wⱼ·ρᵢⱼ(r)/(⟨w⟩²·r) − 4πr·ρ. Here ρ = 1/11.189. For X-rays w is taken as the atomic number, and for neutrons it is the natural element's scattering length in pymatgen's table. At 300 K, in 1/Å²:

| r (Å) | X-rays | neutrons |
| --- | --- | --- |
| 1.20 | −1.35 | −1.35 |
| 1.30 | −1.46 | −1.46 |
| 1.40 | −1.57 | −1.57 |
| 1.50 | −1.68 | −1.68 |
| 1.60 | −1.80 | −1.80 |
| 1.70 | −1.91 | −1.90 |
| 1.80 | −1.57 | −1.57 |
| 1.90 | 3.36 | 3.26 |
| 2.00 | 7.17 | 7.31 |
| 2.10 | 1.93 | 1.63 |
| 2.20 | −1.86 | −2.00 |
| 2.30 | −2.55 | −2.55 |
| 2.40 | −2.58 | −2.46 |
| 2.50 | −2.27 | −1.70 |
| 2.60 | −2.00 | −1.01 |
| 2.70 | −1.46 | 0.24 |
| 2.80 | −0.77 | 1.75 |
| 2.90 | −0.50 | 1.40 |
| 3.00 | 2.21 | 1.27 |
| 3.10 | 5.64 | 2.10 |
| 3.20 | 3.62 | 0.68 |
| 3.30 | 1.34 | −0.57 |
| 3.40 | −0.71 | −1.18 |
| 3.50 | 0.10 | −0.32 |
| 3.60 | 3.46 | 1.78 |
| 3.70 | 3.08 | 1.16 |
| 3.80 | −0.47 | −1.30 |
| 3.90 | −1.73 | −1.50 |
| 4.00 | −1.11 | −0.19 |
| 4.10 | −0.91 | −0.07 |
| 4.20 | −1.86 | −1.36 |
| 4.30 | −2.70 | −2.50 |
| 4.40 | −1.90 | −2.01 |
| 4.50 | 0.32 | −0.05 |
| 4.60 | 2.08 | 1.57 |
| 4.70 | 2.37 | 2.14 |
| 4.80 | 1.46 | 1.88 |
| 4.90 | −0.54 | 0.51 |
| 5.00 | −1.95 | −0.41 |
| 5.10 | −2.09 | −0.46 |
| 5.20 | −1.91 | −0.67 |
| 5.30 | −0.65 | −0.67 |
| 5.40 | 1.99 | 0.78 |
| 5.50 | 3.92 | 2.38 |
| 5.60 | 4.14 | 2.52 |
| 5.70 | 2.49 | 1.38 |
| 5.80 | 0.40 | 0.11 |
| 5.90 | 0.38 | −0.09 |
| 6.00 | 0.66 | −0.54 |
| 6.10 | −0.09 | −1.57 |
| 6.20 | −0.57 | −2.34 |
| 6.30 | −1.38 | −2.86 |
| 6.40 | −1.76 | −2.09 |
| 6.50 | −1.31 | −0.71 |
| 6.60 | −1.26 | −0.63 |
| 6.70 | −1.20 | −0.79 |
| 6.80 | −1.11 | −0.65 |
| 6.90 | −0.51 | 0.08 |
| 7.00 | 1.00 | 1.64 |
| 7.10 | 2.39 | 3.15 |
| 7.20 | 2.83 | 3.54 |
| 7.30 | 2.16 | 2.55 |
| 7.40 | 1.08 | 1.20 |
| 7.50 | 0.02 | 0.03 |
| 7.60 | −0.24 | −0.34 |
| 7.70 | 0.20 | −0.29 |
| 7.80 | −0.51 | −0.94 |
| 7.90 | −2.25 | −1.84 |
| 8.00 | −2.81 | −1.74 |

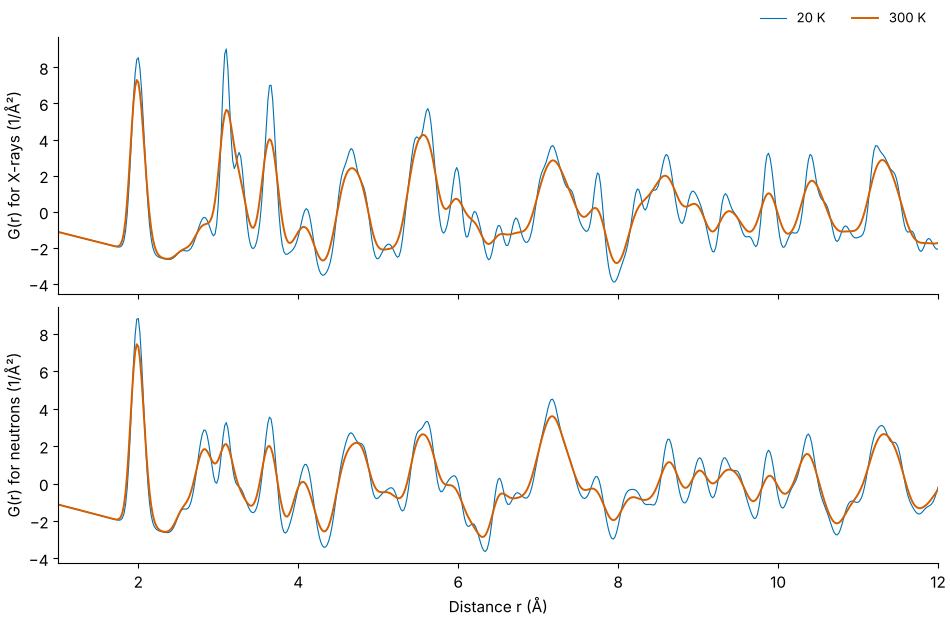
The reduced pair distribution function of F1 at 20 and 300 K, weighted for X-rays and for neutrons. The peaks' widths come from harmonic vibration alone, with no instrument's blur.

### Kinetic energies and isotopes

An atom's kinetic energy K is half of its share of every mode's energy, and its mean force constant is its mass times its mean square angular frequency. K exceeds the classical 3kT/2 by an amount that, when hot, goes as the force constant over the mass, so among one element's sites the stiffest draws the heavy isotopes most. Modes too soft to count elsewhere are given their classical energy here. For a nominal isotope one unit heavier than the element's mean mass m, whether or not it has one, ln β = (K/kT − 3/2)/(m + 1), to first order in the mass. For the first site below at 300 K that is (56.935/25.852 − 1.5)/(16.00 + 1) = 41.32×10⁻³. Between two phases at equilibrium the difference of their 1000 ln β is the vibrational part of the fractionation, per thousand. In the heaviest elements the nucleus's size matters more.

| Element | Atoms | Nearest neighbour (Å) | K at 20 K (meV) | K at 300 K | K at 600 K | Force constant (N/m) | 1000 ln β at 300 K | At 600 K |
| --- | --- | --- | --- | --- | --- | --- | --- | --- |
| O | 1 | 1.923 | 46.849 | 56.935 | 87.365 | 256 | 41.32 | 11.16 |
| O | 1 | 1.920 | 46.585 | 56.764 | 87.270 | 254 | 40.93 | 11.05 |
| F | 1 | 1.964 | 27.344 | 45.935 | 81.295 | 114 | 13.84 | 3.62 |
| F | 1 | 1.968 | 28.115 | 46.228 | 81.449 | 119 | 14.41 | 3.76 |
| F | 1 | 1.993 | 29.292 | 46.826 | 81.768 | 129 | 15.57 | 4.07 |
| F | 1 | 1.975 | 29.246 | 46.806 | 81.760 | 129 | 15.53 | 4.07 |
| F | 1 | 1.976 | 29.274 | 46.820 | 81.767 | 129 | 15.55 | 4.07 |
| F | 1 | 1.972 | 28.451 | 46.485 | 81.590 | 124 | 14.91 | 3.90 |
| F | 1 | 1.996 | 27.726 | 45.991 | 81.313 | 115 | 13.95 | 3.63 |
| F | 1 | 1.973 | 29.416 | 46.901 | 81.812 | 130 | 15.71 | 4.12 |
| F | 1 | 1.976 | 29.052 | 46.706 | 81.705 | 127 | 15.33 | 4.01 |
| F | 1 | 2.015 | 28.984 | 46.316 | 81.468 | 119 | 14.58 | 3.78 |
| F | 1 | 1.990 | 30.249 | 47.044 | 81.865 | 132 | 15.99 | 4.17 |
| F | 1 | 1.980 | 28.854 | 46.603 | 81.649 | 125 | 15.13 | 3.96 |
| F | 1 | 1.976 | 29.124 | 46.741 | 81.724 | 128 | 15.40 | 4.03 |
| F | 1 | 1.958 | 29.505 | 46.992 | 81.864 | 132 | 15.89 | 4.17 |
| Mg | 1 | 1.975 | 32.132 | 48.208 | 82.513 | 194 | 14.42 | 3.79 |
| Mg | 1 | 1.972 | 32.197 | 48.260 | 82.542 | 196 | 14.49 | 3.81 |
| Mg | 1 | 1.973 | 31.973 | 48.081 | 82.439 | 191 | 14.22 | 3.73 |
| Mg | 1 | 1.976 | 32.157 | 48.223 | 82.521 | 195 | 14.44 | 3.80 |
| Mg | 1 | 1.958 | 32.066 | 48.265 | 82.545 | 196 | 14.50 | 3.81 |
| Zn | 1 | 2.005 | 18.177 | 42.191 | 79.310 | 184 | 1.99 | 0.51 |
| Zn | 1 | 1.923 | 18.683 | 42.746 | 79.626 | 218 | 2.31 | 0.60 |
| Zn | 1 | 1.987 | 18.100 | 42.303 | 79.372 | 190 | 2.05 | 0.53 |
| Zn | 1 | 1.920 | 18.793 | 42.778 | 79.644 | 220 | 2.33 | 0.61 |

## Limits

The motion is harmonic, so the peaks are symmetric. These values have no error bar of their own. With the force constants interpolated between the supercell's own wave vectors, F1 has imaginary modes down to 0.39i THz, which are left out of any sum that meets them. At q = (1, 0, 0) in the conventional cell's reciprocal axes, interpolation gives 0.39i THz, and a supercell that holds that wave vector gives 0.66 THz. So that mode is an artefact of the interpolation. False softness tends to overstate the atoms' thermal motion, and makes other values that hang on the lowest modes less sure. No separate long-range electric term is added to the phonons, so the splitting of longitudinal from transverse optical modes is missing at Γ and rough near it.
